# Bound pairs of defects: Mg3TeI10, polymorph S1

The nominal charges in Mg3TeI10 are Mg +2, Te +4 and I -1.

Defects of opposite charge attract, and two antisites that undo each other can sit side by side. So the cheapest neutral exchanges or pairs of vacancies were put in one cell and relaxed, the first on its chosen site and the second on the nearest site of its kind. A vacancy near its own interstitial wasn't tried. Such a pair may heal, but where it doesn't it can be much cheaper than the two apart. Such a cell is neutral, but its dipole still meets its images. That is taken away as for two point charges, of the size that the two have when apart, in the static permittivity, and half of it joins the error bar, taken at their nominal charges if those are larger.

The supercell of 56 atoms, the settings of VASP's r²SCAN+rVV10, the formation energy and the crystal's chemical potentials are those of the native point defects. There the perfect cell's energy was −1169.1306 eV, and HSE06's band edges gave E_v = 1.764 eV and a gap of 2.60 eV.

## The Mg-on-Te antisite with the Te-on-Mg antisite

The two sites are 4.32 Å apart in the perfect crystal. VASP printed this energy after each step of the relaxation, in eV, and then these last iterations.

```
   1 F= -.11674088E+04 E0= -.11674088E+04  d E =-.123830E-19
   1 F= -.11678892E+04 E0= -.11678892E+04  d E =-.116789E+04
   2 F= -.11679857E+04 E0= -.11679857E+04  d E =-.116799E+04
   3 F= -.11680160E+04 E0= -.11680160E+04  d E =-.116802E+04
   4 F= -.11680280E+04 E0= -.11680280E+04  d E =-.116803E+04
   5 F= -.11680332E+04 E0= -.11680332E+04  d E =-.116803E+04
   6 F= -.11680358E+04 E0= -.11680358E+04  d E =-.116804E+04
   1 F= -.11680374E+04 E0= -.11680374E+04  d E =-.185169E-16

       N       E                     dE             d eps       ncg     rms          rms(c)
DAV:   1    -0.116819748344E+04   -0.11682E+04   -0.37244E+00   376   0.348E+00    0.462E+00
DAV:   2    -0.116808427078E+04    0.11321E+00   -0.33917E-01   352   0.128E+00    0.130E+00
DAV:   3    -0.116804016346E+04    0.44107E-01   -0.12148E-01   352   0.665E-01    0.592E-01
DAV:   4    -0.116803700040E+04    0.31631E-02   -0.55377E-02   360   0.408E-01    0.291E-01
DAV:   5    -0.116803744545E+04   -0.44505E-03   -0.67362E-03   368   0.147E-01    0.362E-01
DAV:   6    -0.116803740724E+04    0.38205E-04   -0.54390E-04   304   0.483E-02
   1 F= -.11680374E+04 E0= -.11680374E+04  d E =-.185169E-16

  free  energy   TOTEN  =     -1168.03740724 eV
  energy  without entropy=    -1168.03740724  energy(sigma->0) =    -1168.03740724
```

With the other k-point the same atoms gave this.

```
   1 F= -.11681439E+04 E0= -.11681439E+04  d E =-.265171E-17
```

Among the native defects, the two relaxed states gave these values.

| State | E_defect − E_perfect (eV) | Far atoms' constant (V) | E_corr (eV) | E_f against the pure elements, at E_F = 0 (eV) |
|---|---|---|---|---|
| Mg-on-Te antisite at 0 | 19.300 | 0.000 | 0.000 | −1.92 |
| Te-on-Mg antisite at 0 | −16.985 | 0.000 | 0.000 | 4.23 |

The pair's cell lies −1168.0374 − (−1169.1306) = 1.093 eV from the perfect one, and its largest force ended at 0.029 eV/Å. The relaxation and the second sampling of k took 10 min of wall time on 16 CPU cores. Far apart the two are cheapest at charges 0 and 0, where they cost (19.300) + (0.000) + (−16.985) + (0.000) = 2.314 eV, counting each one's difference and its correction. Their binding energy is 2.314 − (1.093) = 1.22 ± 0.12 eV, where a positive value means that they attract. The error bar covers the k-points, the corrections and the three relaxations, and leaves out strain between images and the functional. An exchange adds and removes nothing, so the pair costs 1.09 eV under any conditions.

At the undoped crystal's Fermi level at 600 K a lone defect can take another charge. In their lowest charges there, the two cost 2.14 eV when I-rich and 2.31 eV when I-poor, so against those the neutral pair is bound by 1.05 and 1.21 eV. A charged pair wasn't tried, and could bind more.

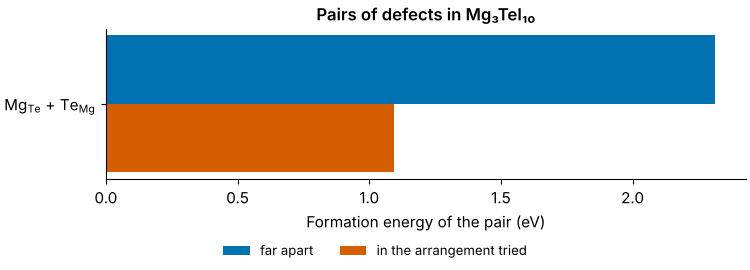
Each neutral pair's formation energy with its two defects far apart, and with the second on the nearest site of its kind to the first one's chosen site, which needn't be the closest pair in the crystal. The difference is their binding energy. A subscript is the site.

One arrangement of each pair was tried: the first defect on its chosen site, and the second on the nearest to that, which needn't be its own best. Another may bind more strongly.
